# The gap against temperature: ZrBClO3, polymorph S1 (part 2 of 2)

Calculated with VASP (r²SCAN+rVV10), except where a learned potential is named.

The nominal charges in ZrBClO3 are Zr +4, B +3, Cl -1 and O -2.

## The gap against temperature of ZrBClO3 in polymorph S1

Pattern 2, forward: 12 cycles, energy −1148.1184 eV, root mean square force 1.232 eV/Å.

```
 k-point     2 :       0.0000    0.0000    0.0000
  band No.  band energies     occupation
    315       1.6657      2.00000
    316       1.7389      2.00000
    317       1.7581      2.00000
    318       1.7800      2.00000
    319       1.8304      2.00000
    320       1.9091      2.00000
    321       5.9892      0.00000
    322       6.0644      0.00000
    323       6.0970      0.00000
    324       6.1875      0.00000
    325       6.2329      0.00000
    326       6.2968      0.00000
 k-point     3 :       0.3333   -0.3333   -0.3333
  band No.  band energies     occupation
    315       1.6379      2.00000
    316       1.6928      2.00000
    317       1.7407      2.00000
    318       1.7757      2.00000
    319       1.8089      2.00000
    320       1.8712      2.00000
    321       5.9388      0.00000
    322       6.0539      0.00000
    323       6.0885      0.00000
    324       6.1558      0.00000
    325       6.1909      0.00000
    326       6.2972      0.00000
```
The first 12 conduction levels, from the gap outwards: 5.9388 6.0539 6.0885 6.1558 6.1909 6.2972 6.3258 6.3940 6.4303 6.4750 6.4878 6.5155

Pattern 2, reversed: 12 cycles, energy −1147.9689 eV, root mean square force 1.309 eV/Å.

```
 k-point     2 :       0.0000    0.0000    0.0000
  band No.  band energies     occupation
    315       1.6744      2.00000
    316       1.6831      2.00000
    317       1.7675      2.00000
    318       1.8238      2.00000
    319       1.8591      2.00000
    320       1.9680      1.99615
    321       5.8864      0.00000
    322       5.9818      0.00000
    323       6.0222      0.00000
    324       6.0986      0.00000
    325       6.1152      0.00000
    326       6.1438      0.00000
 k-point     3 :       0.3333   -0.3333   -0.3333
  band No.  band energies     occupation
    315       1.6553      2.00000
    316       1.6718      2.00000
    317       1.7310      2.00000
    318       1.7753      2.00000
    319       1.8367      2.00000
    320       1.9472      1.99999
    321       5.8819      0.00000
    322       5.9439      0.00000
    323       6.0133      0.00000
    324       6.0415      0.00000
    325       6.0899      0.00000
    326       6.1149      0.00000
```
The first 12 conduction levels, from the gap outwards: 5.8819 5.9439 6.0133 6.0415 6.0899 6.1149 6.1764 6.1977 6.2443 6.2692 6.3165 6.3623

Pattern 3, forward: 12 cycles, energy −1147.8497 eV, root mean square force 1.321 eV/Å.

```
 k-point     2 :       0.0000    0.0000    0.0000
  band No.  band energies     occupation
    315       1.7236      2.00000
    316       1.7679      2.00000
    317       1.8104      2.00000
    318       1.8900      2.00000
    319       1.9130      2.00000
    320       1.9815      2.00000
    321       5.7593      0.00000
    322       5.8249      0.00000
    323       5.9852      0.00000
    324       6.0341      0.00000
    325       6.1529      0.00000
    326       6.2279      0.00000
 k-point     3 :       0.3333   -0.3333   -0.3333
  band No.  band energies     occupation
    315       1.6574      2.00000
    316       1.7335      2.00000
    317       1.7693      2.00000
    318       1.8759      2.00000
    319       1.8976      2.00000
    320       1.9742      2.00000
    321       5.7385      0.00000
    322       5.7967      0.00000
    323       5.9781      0.00000
    324       6.0431      0.00000
    325       6.1276      0.00000
    326       6.1670      0.00000
```
The first 12 conduction levels, from the gap outwards: 5.7385 5.7967 5.9781 6.0431 6.1276 6.1670 6.2216 6.2716 6.3282 6.3865 6.4382 6.5097

Pattern 3, reversed: 12 cycles, energy −1148.2316 eV, root mean square force 1.304 eV/Å.

```
 k-point     2 :       0.0000    0.0000    0.0000
  band No.  band energies     occupation
    315       1.6651      2.00000
    316       1.6926      2.00000
    317       1.7910      2.00000
    318       1.8383      2.00000
    319       1.8613      2.00000
    320       2.0317      2.00000
    321       5.8141      0.00000
    322       5.9582      0.00000
    323       5.9946      0.00000
    324       6.0548      0.00000
    325       6.1199      0.00000
    326       6.1544      0.00000
 k-point     3 :       0.3333   -0.3333   -0.3333
  band No.  band energies     occupation
    315       1.6467      2.00000
    316       1.6961      2.00000
    317       1.7728      2.00000
    318       1.8223      2.00000
    319       1.8445      2.00000
    320       2.0136      2.00000
    321       5.8042      0.00000
    322       5.9171      0.00000
    323       5.9774      0.00000
    324       6.0443      0.00000
    325       6.1195      0.00000
    326       6.1633      0.00000
```
The first 12 conduction levels, from the gap outwards: 5.8042 5.9171 5.9774 6.0443 6.1195 6.1633 6.1940 6.2434 6.2987 6.3385 6.3664 6.4351

| Pattern | Separation, forward (eV) | Reversed (eV) | Their mean (eV) | Less that at rest (meV) | Valence edge's shift (meV) | Conduction edge's shift (meV) |
| --- | --- | --- | --- | --- | --- | --- |
| 1 | 3.8970 | 3.9103 | 3.9036 | −407.8 | +253.4 | −154.3 |
| 2 | 4.0872 | 3.9449 | 4.0161 | −295.3 | +206.5 | −88.9 |
| 3 | 3.7861 | 3.8289 | 3.8075 | −503.9 | +274.5 | −229.4 |

The mean shift of the gap is −402.3 meV, with a standard error of 60.3 meV over the 3 patterns.

### The small supercell, of 48 atoms

At rest its 320 electrons fill 160 bands. VASP's settings, its cycles and its levels round the gap were:

```
ENCUT = 500
EDIFF = 1.44e-05
NBANDS = 204
ISMEAR = 0
SIGMA = 0.02
METAGGA = R2SCAN
LUSE_VDW = True
BPARAM = 11.95
CPARAM = 0.0093
ISYM = -1
```

```
       N       E                     dE             d eps       ncg     rms          rms(c)
DAV:   1    -0.578556343654E+03   -0.57856E+03   -0.14398E+01  1605   0.146E+01    0.422E+00
DAV:   2    -0.578135080604E+03    0.42126E+00   -0.83225E-01  1965   0.511E+00    0.217E+00
DAV:   3    -0.578113260435E+03    0.21820E-01   -0.24922E-01  1710   0.131E+00    0.102E+00
DAV:   4    -0.578115230938E+03   -0.19705E-02   -0.76919E-02  1845   0.143E+00    0.444E-01
DAV:   5    -0.578110026282E+03    0.52047E-02   -0.15727E-02  1905   0.633E-01    0.125E-01
DAV:   6    -0.578110438696E+03   -0.41241E-03   -0.18315E-03  1830   0.159E-01    0.415E-02
DAV:   7    -0.578110466447E+03   -0.27751E-04   -0.37303E-04  1890   0.798E-02    0.357E-02
DAV:   8    -0.578110484590E+03   -0.18143E-04   -0.53075E-05  1365   0.430E-02    0.116E-02
DAV:   9    -0.578110480704E+03    0.38855E-05   -0.23282E-05   960   0.194E-02    0.527E-03
DAV:  10    -0.578110473443E+03    0.72616E-05   -0.83589E-06   900   0.204E-02    0.194E-03
DAV:  11    -0.578110480766E+03   -0.73235E-05   -0.23521E-06   900   0.492E-03    0.197E-03
DAV:  12    -0.578110478982E+03    0.17838E-05   -0.78052E-07   900   0.598E-03
   1 F= -.57811048E+03 E0= -.57811048E+03  d E =-.520874E-43
```

```
 k-point     2 :       0.0000    0.0000    0.0000
  band No.  band energies     occupation
    155       1.1982      2.00000
    156       1.2110      2.00000
    157       1.3858      2.00000
    158       1.3970      2.00000
    159       1.4804      2.00000
    160       1.7358      1.59582
    161       6.1017      0.00000
    162       6.2296      0.00000
    163       6.3454      0.00000
    164       6.3454      0.00000
    165       6.3454      0.00000
    166       6.3454      0.00000
 k-point     3 :       0.0000    0.0000   -0.3333
  band No.  band energies     occupation
    155       1.2012      2.00000
    156       1.2449      2.00000
    157       1.2567      2.00000
    158       1.3613      2.00000
    159       1.4661      2.00000
    160       1.5928      2.00000
    161       6.0041      0.00000
    162       6.0709      0.00000
    163       6.3073      0.00000
    164       6.3073      0.00000
    165       6.3073      0.00000
    166       6.3073      0.00000
```

In the supercell's zone the valence edge lies at Γ, and the conduction edge at (0, 0, −0.333). The gap at rest is 6.0041 − 1.7358 = 4.2683 eV, the energy is −578.1105 eV, and the root mean square force 0.033 eV/Å.

Vibrations mix levels that are closer than a phonon's energy, which here reaches 182 meV. So each edge is followed as the mean of a group of levels, cut off at the widest spacing that starts within 100 meV of the edge and ends beyond 35 meV. That is one level for the valence edge, at 1.7358 eV, and the mean of 2 levels within 0.067 eV for the conduction edge, at 6.0375 eV. Their separation at rest is 4.3017 eV, and its change is taken as the gap's shift.

#### Small supercell at 300 K

Pattern 1, forward: 12 cycles, energy −575.4258 eV, root mean square force 1.040 eV/Å.

```
 k-point     2 :       0.0000    0.0000    0.0000
  band No.  band energies     occupation
    155       1.3213      2.00000
    156       1.3699      2.00000
    157       1.4690      2.00000
    158       1.4975      2.00000
    159       1.6589      2.00000
    160       1.8386      1.91974
    161       5.7472      0.00000
    162       6.2192      0.00000
    163       6.2911      0.00000
    164       6.3711      0.00000
    165       6.4201      0.00000
    166       6.4633      0.00000
 k-point     3 :       0.0000    0.0000   -0.3333
  band No.  band energies     occupation
    155       1.3528      2.00000
    156       1.3762      2.00000
    157       1.4196      2.00000
    158       1.4630      2.00000
    159       1.6020      2.00000
    160       1.7599      2.00000
    161       5.7276      0.00000
    162       6.1287      0.00000
    163       6.2169      0.00000
    164       6.2731      0.00000
    165       6.3855      0.00000
    166       6.5126      0.00000
```

Pattern 1, reversed: 12 cycles, energy −575.2816 eV, root mean square force 1.294 eV/Å.

```
 k-point     2 :       0.0000    0.0000    0.0000
  band No.  band energies     occupation
    155       1.3643      2.00000
    156       1.4208      2.00000
    157       1.5521      2.00000
    158       1.6035      2.00000
    159       1.6993      2.00000
    160       1.9007      2.00000
    161       5.9512      0.00000
    162       6.0875      0.00000
    163       6.1394      0.00000
    164       6.2339      0.00000
    165       6.3179      0.00000
    166       6.3709      0.00000
 k-point     3 :       0.0000    0.0000   -0.3333
  band No.  band energies     occupation
    155       1.3537      2.00000
    156       1.4649      2.00000
    157       1.5037      2.00000
    158       1.5758      2.00000
    159       1.6881      2.00000
    160       1.7945      2.00000
    161       5.8739      0.00000
    162       6.0037      0.00000
    163       6.0809      0.00000
    164       6.2127      0.00000
    165       6.2720      0.00000
    166       6.4341      0.00000
```

Pattern 2, forward: 12 cycles, energy −575.3563 eV, root mean square force 1.211 eV/Å.

```
 k-point     2 :       0.0000    0.0000    0.0000
  band No.  band energies     occupation
    155       1.3822      2.00000
    156       1.4044      2.00000
    157       1.5226      2.00000
    158       1.6058      2.00000
    159       1.6715      2.00000
    160       1.8873      2.00000
    161       5.8856      0.00000
    162       6.0970      0.00000
    163       6.1619      0.00000
    164       6.2677      0.00000
    165       6.4182      0.00000
    166       6.4186      0.00000
 k-point     3 :       0.0000    0.0000   -0.3333
  band No.  band energies     occupation
    155       1.4012      2.00000
    156       1.4351      2.00000
    157       1.5160      2.00000
    158       1.5803      2.00000
    159       1.6504      2.00000
    160       1.7617      2.00000
    161       5.8413      0.00000
    162       6.0029      0.00000
    163       6.1203      0.00000
    164       6.2432      0.00000
    165       6.3349      0.00000
    166       6.3774      0.00000
```

Pattern 2, reversed: 12 cycles, energy −575.2963 eV, root mean square force 1.141 eV/Å.

```
 k-point     2 :       0.0000    0.0000    0.0000
  band No.  band energies     occupation
    155       1.3864      2.00000
    156       1.4054      2.00000
    157       1.5254      2.00000
    158       1.5919      2.00000
    159       1.6610      2.00000
    160       1.8684      2.00000
    161       5.9980      0.00000
    162       6.0721      0.00000
    163       6.1897      0.00000
    164       6.2999      0.00000
    165       6.3755      0.00000
    166       6.3918      0.00000
 k-point     3 :       0.0000    0.0000   -0.3333
  band No.  band energies     occupation
    155       1.4287      2.00000
    156       1.4463      2.00000
    157       1.5374      2.00000
    158       1.5561      2.00000
    159       1.6268      2.00000
    160       1.7249      2.00000
    161       5.9124      0.00000
    162       6.0679      0.00000
    163       6.1502      0.00000
    164       6.2954      0.00000
    165       6.3452      0.00000
    166       6.4185      0.00000
```

| Pattern | Separation, forward (eV) | Reversed (eV) | Their mean (eV) | Less that at rest (meV) | Valence edge's shift (meV) | Conduction edge's shift (meV) |
| --- | --- | --- | --- | --- | --- | --- |
| 1 | 4.0896 | 4.0381 | 4.0638 | −237.9 | +133.9 | −104.0 |
| 2 | 4.0348 | 4.1217 | 4.0783 | −223.4 | +142.1 | −81.4 |

The mean shift of the gap is −230.6 meV, with a standard error of 7.2 meV over the 2 patterns.

### Wider groups of levels

Displacements also make the edge's levels repel those a little further out. That narrows the gap in the real crystal too, but a supercell holds only a few of those levels, and one that happens to lie close can push far too hard. In a flat band the outermost level is also just that of the site which the displacements favour most. The mean of a wider group, cut off at the widest spacing between 0.15 and 0.35 eV from the edge, has none of these effects among its own levels, real or not, though it keeps those with deeper ones, and may take in other bands that move differently. Its difference from the edge's own shift is counted as an error. In the main supercell the wide groups have 1 and 12 of the valence and conduction levels, whose means lie 4.4920 eV apart at rest. In the small supercell the wide groups have 1 and 6 of the valence and conduction levels, whose means lie 4.4816 eV apart at rest.

| Supercell | T (K) | Pattern | Separation, forward (eV) | Reversed (eV) | Their mean less that at rest (meV) |
| --- | --- | --- | --- | --- | --- |
| Main | 0 | 1 | 4.3622 | 4.4055 | −108.2 |
| Main | 0 | 2 | 4.4275 | 4.3446 | −106.0 |
| Main | 0 | 3 | 4.4352 | 4.3477 | −100.6 |
| Main | 300 | 1 | 4.2979 | 4.3524 | −166.9 |
| Main | 300 | 2 | 4.4221 | 4.2975 | −132.2 |
| Main | 300 | 3 | 4.3674 | 4.2732 | −171.7 |
| Main | 600 | 1 | 4.1440 | 4.2517 | −294.2 |
| Main | 600 | 2 | 4.3704 | 4.1697 | −222.0 |
| Main | 600 | 3 | 4.1857 | 4.1268 | −335.8 |
| Small | 300 | 1 | 4.3688 | 4.2455 | −174.4 |
| Small | 300 | 2 | 4.2660 | 4.3299 | −183.6 |

### The amplitudes against DFT's forces

The displaced supercells also test the amplitudes. DFT's forces F do the work W = −F·u against the displacements u, which for harmonic motion is twice the energy E above rest. So 2E − W/2 is the quadratic part of DFT's energy, which should equal the potential's harmonic energy, and W/2 − E is the quartic part.

| T (K) | Pattern | Potential's harmonic energy (eV) | E, mean of the pair (eV) | W, mean of the pair (eV) | Quadratic part (eV) | Quartic part (eV) |
| --- | --- | --- | --- | --- | --- | --- |
| 0 | 1 | 4.126 | 4.142 | 8.276 | 4.146 | −0.004 |
| 0 | 2 | 4.126 | 4.128 | 8.261 | 4.125 | 0.003 |
| 0 | 3 | 4.126 | 4.152 | 8.314 | 4.147 | 0.005 |
| 300 | 1 | 5.609 | 5.588 | 11.193 | 5.580 | 0.008 |
| 300 | 2 | 5.609 | 5.582 | 11.229 | 5.549 | 0.033 |
| 300 | 3 | 5.609 | 5.617 | 11.287 | 5.590 | 0.027 |
| 600 | 1 | 8.536 | 8.553 | 17.312 | 8.450 | 0.103 |
| 600 | 2 | 8.536 | 8.595 | 17.584 | 8.399 | 0.196 |
| 600 | 3 | 8.536 | 8.598 | 17.457 | 8.468 | 0.130 |

The mean work over twice the potential's mean harmonic energy is r = 1.004 at 0 K, r = 1.002 at 300 K and r = 1.022 at 600 K. A ratio above 1, from either part, means that DFT's own amplitudes would be smaller. Their squares, and with them the shift, go as 1/√r at 0 K and nearer to 1/r when warm.

### Polar waves longer than the supercell

A periodic supercell holds no wave longer than itself, and so misses the long-range field of those longitudinal optical phonons, which binds a free electron and a free hole. That part is added by Fröhlich's model, to lowest order, over a sphere of wave vectors with the volume of the supercell's zone. Its radius is q = (6π²/1430)^(1/3) = 0.3460 Å⁻¹. A phonon of energy ħω and strength s moves an edge of mass m into the gap by s (e²k/π) [(n + 1) arctan(q/k) + (n/2) ln|(q − k)/(q + k)|], where k = √(2mω/ħ), n is its Bose occupation and e² = 14.400 eV Å. The second term, for absorption, works against the first, so this part need not grow on warming. Its singularity at q = k is rounded off over a tenth of k.

The phonons and strengths are the poles of the inverse of the direction-averaged permittivity, from this structure's Born charges, modes at Γ and electronic permittivity, ε∞ = 3.480. Those three are taken from the calculation of the permittivity and Born charges, by perturbation theory and finite displacements. The strengths add up to 0.1866, which is 1/ε∞ less the inverse of the static permittivity. The bands' curvatures are second differences of VASP's r²SCAN levels in the relaxed structure, at each edge and 0.05 Å⁻¹ to either side of it:

| Inverse mass (1/mₑ) | Along x | Along y | Along z |
| --- | --- | --- | --- |
| Holes | 0.304 | 1.092 | 0.619 |
| Electrons | 0.493 | 0.252 | 0.446 |

The masses are the inverses of these. The formula is averaged over 400 directions d, along each of which the inverse mass is the sum of d²/m over x, y and z.

| Phonon (meV) | Strength s | Hole at 0 K (meV) | Electron at 0 K (meV) | Hole at 300 K (meV) | Electron at 300 K (meV) | Hole at 600 K (meV) | Electron at 600 K (meV) |
| --- | --- | --- | --- | --- | --- | --- | --- |
| 12.46 | 0.0008 | 0.4 | 0.5 | 0.9 | 1.1 | 1.6 | 1.8 |
| 14.66 | 0.0009 | 0.5 | 0.5 | 0.9 | 1.1 | 1.6 | 1.8 |
| 15.71 | 0.0044 | 2.2 | 2.7 | 4.4 | 5.1 | 7.3 | 8.4 |
| 19.74 | 0.0008 | 0.4 | 0.5 | 0.8 | 0.9 | 1.2 | 1.4 |
| 20.73 | 0.0036 | 2.0 | 2.4 | 3.3 | 3.8 | 5.2 | 5.9 |
| 22.71 | 0.0089 | 5.1 | 6.2 | 8.0 | 9.2 | 12.3 | 14.0 |
| 28.23 | 0.0044 | 2.7 | 3.3 | 3.8 | 4.4 | 5.5 | 6.2 |
| 31.54 | 0.0090 | 5.9 | 7.1 | 7.7 | 8.9 | 10.9 | 12.2 |
| 33.24 | 0.0006 | 0.4 | 0.5 | 0.5 | 0.6 | 0.7 | 0.8 |
| 37.14 | 0.0054 | 3.8 | 4.5 | 4.6 | 5.3 | 6.2 | 6.9 |
| 40.35 | 0.0033 | 2.4 | 2.8 | 2.8 | 3.2 | 3.7 | 4.1 |
| 46.79 | 0.0125 | 9.5 | 11.1 | 10.6 | 12.1 | 13.4 | 14.7 |
| 53.92 | 0.0205 | 16.3 | 19.1 | 17.7 | 20.2 | 21.5 | 23.4 |
| 62.17 | 0.0513 | 42.8 | 49.8 | 45.1 | 51.4 | 52.6 | 56.9 |
| 70.31 | 0.0013 | 1.2 | 1.3 | 1.2 | 1.4 | 1.3 | 1.5 |
| 82.25 | 0.0084 | 7.6 | 8.8 | 7.8 | 8.8 | 8.4 | 9.1 |
| 92.37 | 0.0032 | 3.0 | 3.4 | 3.0 | 3.4 | 3.2 | 3.4 |
| 96.70 | 0.0008 | 0.7 | 0.8 | 0.7 | 0.8 | 0.8 | 0.8 |
| 147.24 | 0.0128 | 13.7 | 15.3 | 13.7 | 15.3 | 13.7 | 14.8 |
| 173.81 | 0.0009 | 1.1 | 1.2 | 1.1 | 1.2 | 1.0 | 1.1 |
| 182.36 | 0.0327 | 36.9 | 40.9 | 36.9 | 40.9 | 36.7 | 39.9 |
| Sum | 0.1866 | 158.7 | 182.8 | 175.3 | 199.1 | 208.9 | 229.1 |

Both edges move into the gap, so its shift is minus their sum. A band isn't parabolic over the whole sphere, so the sum is repeated with every mass halved and doubled, and the larger change is its error bar.

| T (K) | Shift of the gap (meV) | With the masses halved | Doubled | Error bar |
| --- | --- | --- | --- | --- |
| 0 | −341.4 | −274.6 | −407.8 | 66.8 |
| 300 | −374.4 | −306.0 | −429.7 | 68.4 |
| 600 | −438.0 | −372.5 | −458.4 | 65.5 |

Fröhlich's coupling constant, the sum of s e²k/2ħω averaged over directions, is 3.63 for holes and 4.60 for electrons with these masses. The carriers' calculation uses its own bands' thermally averaged masses and one effective phonon, so its constants differ.

### Thermal expansion

The supercells keep the static lattice. In the calculation of compression and biaxial strain, VASP's relaxations under pressure changed this polymorph's gap by dE/d ln V = −0.97 eV. The calculation of thermal expansion and heat capacity works to first order in the phonons' Grüneisen tensors, in the structure search's learned potential, which isn't PET-MAD. It gave the volume's expansion coefficient, in 10⁻⁶/K, as 5.2 at 100 K, 9.3 at 200 K, 11.2 at 300 K, 12.4 at 400 K and 13.9 at 600 K. That is joined by straight lines from zero at 0 K and integrated. This leaves out the expansion by zero-point motion, and takes the cell to swell in the shape in which it shrinks under pressure.

| T (K) | ΔV/V | Shift of the gap (meV) |
| --- | --- | --- |
| 300 | 0.00201 | −0.97 eV × 0.00201 = −2.0 |
| 600 | 0.00582 | −0.97 eV × 0.00582 = −5.7 |

### Error bars and the sum

The sampling error is the standard error over the patterns. The error from the choice of levels is the difference from the wide groups' mean shifts, of −104.9 meV at 0 K, −157.0 meV at 300 K and −284.0 meV at 600 K. The error from the size is the difference between the two supercells' wide groups at 300 K, |−157.0 − (−179.0)| = 22.0 meV, or that difference's standard error of 13.3 meV if it is more. It includes the smaller supercell's sampling noise and its coarser sum over the electrons' wave vectors, and tests no direction in which the two are equally long. At another temperature it is multiplied by the ratio of the wide groups' shifts, capped at 2. The error from the amplitudes is the shift times |1/√r − 1| at 0 K, and times |1/r − 1| above.

| T (K) | Sampling (meV) | Choice of levels (meV) | Supercell's size, by the wider groups (meV) | Amplitudes (meV) | In quadrature (meV) | DFT's restoring work over the harmonic one |
| --- | --- | --- | --- | --- | --- | --- |
| 0 | 9.0 | 67.5 | 14.7 | 0.3 | 69.7 | 1.00 |
| 300 | 28.9 | 85.4 | 22.0 | 0.4 | 92.8 | 1.00 |
| 600 | 60.3 | 118.3 | 39.9 | 8.7 | 138.9 | 1.02 |

The parts add up as follows, and their bars in quadrature.

| T (K) | In the supercell (meV) | By longer polar waves (meV) | By expansion (meV) | In all (meV) |
| --- | --- | --- | --- | --- |
| 0 | −172 ± 70 | −341 ± 67 | 0 | −513 ± 97 |
| 300 | −242 ± 93 | −374 ± 68 | −2 | −618 ± 115 |
| 600 | −402 ± 139 | −438 ± 66 | −6 | −846 ± 154 |

Between 300 and 600 K the slope is (−846 − (−618))/300 = −0.760 meV/K. The patterns' own slopes in the supercell are −0.514, −0.359 and −0.726 meV/K, with a standard error of 0.106. The errors from the levels, the size and the amplitudes change between those temperatures by 0.110, 0.059 and 0.028 meV/K, and all four in quadrature give ±0.166 meV/K.

If one phonon of energy E did it all, the supercell's shift would be A coth(E/2kT). A least-squares fit to the three temperatures gives A = −173.8 meV and E = 47.6 meV, and misses by at most 3.1 meV. Fitted one at a time, the patterns give 50.9, 60.2 and 38.3 meV, a standard error of 6.3. Fitted in the same way, the wider groups of levels give 39.8. The supercell's mean phonon has 57.9 meV.

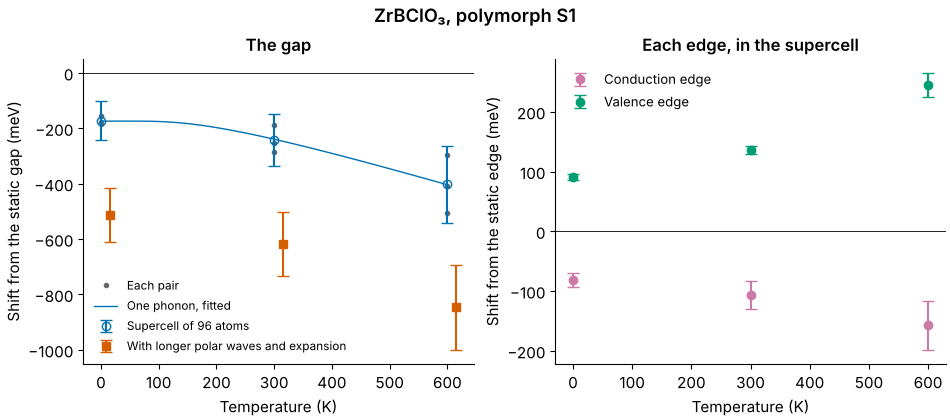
The gap's shift from its value with the atoms at rest, with its error bars (left), and each edge's shift in the main supercell, with its standard error (right). Points of one temperature are set a little apart.

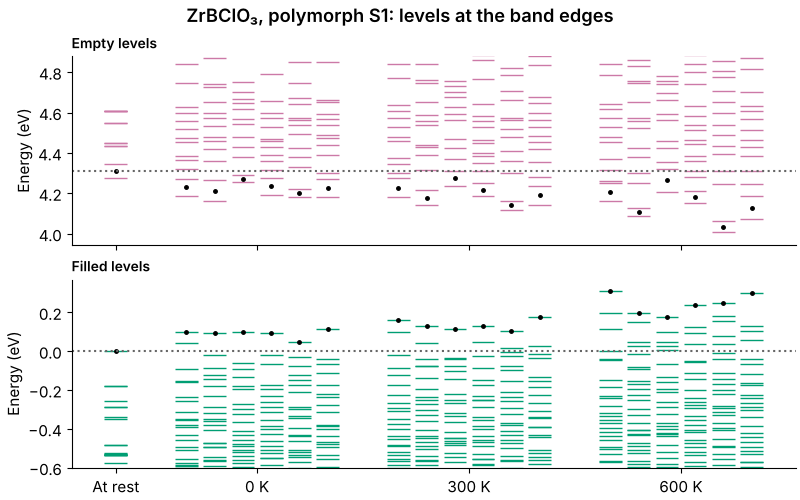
The levels at each band edge's wave vector in the main supercell, at rest and in each displaced arrangement that is used, measured from the highest filled level at rest. Black dots are the means that stand for the edges, and the dotted lines are those at rest.

### Limits

No bar covers the functional's error in the coupling, or the error of the expansion's part. Self-trapping and spin–orbit coupling are left out. Each edge is followed at one wave vector, and another may pass it.

Fröhlich's coupling constant is 3.6 for holes and 4.6 for electrons, from the masses at the very edges and summed over all polar phonons (thermally averaged masses and one effective phonon, as used for mobility, give other values). The longer polar waves are taken only to lowest order, which no bar covers.

The longer polar waves' part is for a free electron and a free hole, and would be smaller for a bound pair. Its bar is from halving and doubling the masses.

The expansion by zero-point motion is left out.

### Wall time and hardware

Phonons by finite displacements in PET-MAD, supercells of 96 and 48 atoms: 56 s of wall time on 16 virtual x86-64 CPUs (Intel(R) Xeon(R) Processor), loading included
VASP, r²SCAN+rVV10, self-consistent supercell of 96 atoms: a median of 12 min of wall time each (4 to 20 over 19 runs, to the nearest minute), on 60 virtual x86-64 CPUs of shared hosts
VASP, r²SCAN+rVV10, self-consistent supercell of 48 atoms: a median of 2 min of wall time each (2 to 2 over 5 runs, to the nearest minute), on 60 virtual x86-64 CPUs of shared hosts
